# Thermal conductivity of the lattice: Ta4Se3O19, polymorph S1

The DFT runs are in VASP (r²SCAN+rVV10).

The nominal charges in Ta4Se3O19 are Ta +5, Se +6 and O -2.

The phonons here are calculated in the learned interatomic potential that was used for the structure search.

Phonons carry heat in two ways. Each mode travels as a particle until it is scattered, which gives κ = Σ c·v·v·τ/V from its heat capacity c, group velocity v and lifetime τ. Where branches lie closer together than their widths, heat also passes between them like a wave. That second part, the coherence, comes from the terms of the Green–Kubo formula that join two different branches at one wave vector, each weighted by a Lorentzian of their difference in frequency with the sum of their widths. It is negligible in simple crystals, but its share grows with temperature, and it can dominate in large or soft cells. Both need the modes' widths, and so the cubic part of the energy.

## Polymorph S1

The structure (26 atoms in the primitive cell) is at rest in the potential, and its harmonic constants come from a supercell of 3042 atoms.

### How anharmonic it is

Six supercells were drawn at each temperature from the harmonic phonons' own distribution of displacements, with zero-point motion and without modes under 0.3 THz. The measure is the rms of the force that the harmonic constants miss, over the rms of the whole force. The test's supercell is smaller than the phonons', and has harmonic constants of its own. Perturbation theory is taken here to be rough where that passes 0.4.

| T (K) | All atoms | O | Se | Ta |
| --- | --- | --- | --- | --- |
| 100 | 0.247 | 0.264 | 0.183 | 0.235 |
| 300 | 0.450 | 0.524 | 0.256 | 0.265 |
| 600 | 0.567 | 0.657 | 0.311 | 0.349 |

### Third-order force constants

Each atom of the primitive cell was moved by ±0.03 Å along each axis, together with each atom within 5.33 Å of it, in a supercell of 130 atoms. That took 44,784 supercells. From the force F on a third atom, Φ = −[F(+,+) − F(+,−) − F(−,+) + F(−,−)]/(4h²), where h is the step. The constants were kept for the 30,488 ordered sets of three atoms, the first in the primitive cell, that all lie within that range of one another. They should not depend on the order of the three, and averaging over the orders changed them by 0.23%. They should also sum to zero over any one atom, since moving the whole crystal costs nothing. The cut-off breaks that rule slightly, and restoring it changed them by 1.34%.

### Widths

A mode decays into two others, or merges with one, at a rate given by the golden rule, and its width is that rate over 2π. The sum runs over a mesh of 210 wave vectors, of which 106 are distinct, with tetrahedra for the conservation of energy. Natural isotopes add a width that doesn't depend on temperature. Widths here are full widths in THz, and a lifetime is τ = 1/(2π × width). These are the optical modes at Γ. The rule fails for a mode that is wider than its frequency, and overstates the isotopes' width in a flat branch. No separate long-range electric term is added to the phonons, so the splitting of longitudinal from transverse optical modes is missing at Γ and rough near it.

| Mode | THz | Width at 100 K | 300 K | 600 K | From isotopes | Lifetime at 300 K (ps) |
| --- | --- | --- | --- | --- | --- | --- |
| 4 | 1.80 | 0.0379 | 0.1409 | 0.2898 | 0.0001 | 1.13 |
| 5 | 1.92 | 0.0125 | 0.0492 | 0.1024 | 0.0000 | 3.23 |
| 6 | 2.26 | 0.0419 | 0.1524 | 0.3112 | 0.0004 | 1.04 |
| 7 | 2.39 | 0.0158 | 0.0656 | 0.1373 | 0.0001 | 2.42 |
| 8 | 2.69 | 0.0497 | 0.1810 | 0.3718 | 0.0005 | 0.877 |
| 9 | 2.85 | 0.0189 | 0.0788 | 0.1654 | 0.0005 | 2.01 |
| 10 | 3.26 | 0.0264 | 0.1000 | 0.2066 | 0.0002 | 1.59 |
| 11 | 3.48 | 0.0314 | 0.1166 | 0.2420 | 0.0002 | 1.36 |
| 12 | 3.57 | 0.0406 | 0.1526 | 0.3168 | 0.0002 | 1.04 |
| 13 | 3.83 | 0.0324 | 0.1171 | 0.2426 | 0.0003 | 1.36 |
| 14 | 4.02 | 0.0411 | 0.1452 | 0.2992 | 0.0002 | 1.09 |
| 15 | 4.18 | 0.0492 | 0.1755 | 0.3617 | 0.0003 | 0.905 |
| 16 | 4.46 | 0.0639 | 0.2056 | 0.4188 | 0.0008 | 0.771 |
| 17 | 4.62 | 0.0772 | 0.2496 | 0.5106 | 0.0002 | 0.637 |
| 18 | 4.67 | 0.0303 | 0.1138 | 0.2378 | 0.0004 | 1.39 |
| 19 | 4.83 | 0.0349 | 0.1240 | 0.2567 | 0.0005 | 1.28 |
| 20 | 5.05 | 0.0387 | 0.1407 | 0.2935 | 0.0011 | 1.12 |
| 21 | 5.08 | 0.0557 | 0.1912 | 0.3933 | 0.0006 | 0.830 |
| 22 | 5.35 | 0.0430 | 0.1540 | 0.3203 | 0.0002 | 1.03 |
| 23 | 5.42 | 0.0550 | 0.2020 | 0.4208 | 0.0010 | 0.784 |
| 24 | 5.87 | 0.0387 | 0.1387 | 0.2899 | 0.0024 | 1.13 |
| 25 | 5.94 | 0.0591 | 0.1894 | 0.3889 | 0.0006 | 0.838 |
| 26 | 6.09 | 0.0427 | 0.1489 | 0.3086 | 0.0004 | 1.07 |
| 27 | 6.17 | 0.0420 | 0.1464 | 0.3043 | 0.0009 | 1.08 |
| 28 | 6.41 | 0.0513 | 0.1973 | 0.4166 | 0.0002 | 0.806 |
| 29 | 6.72 | 0.0624 | 0.2160 | 0.4490 | 0.0011 | 0.733 |
| 30 | 6.77 | 0.0542 | 0.1837 | 0.3813 | 0.0009 | 0.862 |
| 31 | 7.00 | 0.0924 | 0.3068 | 0.6321 | 0.0010 | 0.517 |
| 32 | 7.37 | 0.0568 | 0.1834 | 0.3790 | 0.0010 | 0.863 |
| 33 | 7.77 | 0.0624 | 0.1990 | 0.4114 | 0.0009 | 0.796 |
| 34 | 7.97 | 0.0755 | 0.2516 | 0.5264 | 0.0016 | 0.629 |
| 35 | 8.12 | 0.0717 | 0.2296 | 0.4749 | 0.0001 | 0.693 |
| 36 | 8.38 | 0.1062 | 0.3393 | 0.7030 | 0.0004 | 0.468 |
| 37 | 8.88 | 0.0872 | 0.2627 | 0.5382 | 0.0012 | 0.603 |
| 38 | 8.98 | 0.0640 | 0.1938 | 0.3997 | 0.0008 | 0.817 |
| 39 | 9.04 | 0.0972 | 0.2801 | 0.5744 | 0.0017 | 0.565 |
| 40 | 9.52 | 0.0568 | 0.1688 | 0.3470 | 0.0011 | 0.937 |
| 41 | 9.80 | 0.0929 | 0.2753 | 0.5644 | 0.0037 | 0.571 |
| 42 | 9.86 | 0.0790 | 0.2229 | 0.4545 | 0.0028 | 0.705 |
| 43 | 10.07 | 0.0992 | 0.2743 | 0.5572 | 0.0013 | 0.577 |
| 44 | 10.28 | 0.0923 | 0.2536 | 0.5149 | 0.0008 | 0.626 |
| 45 | 10.59 | 0.0821 | 0.2319 | 0.4769 | 0.0033 | 0.677 |
| 46 | 10.66 | 0.0939 | 0.2517 | 0.5111 | 0.0019 | 0.628 |
| 47 | 10.78 | 0.1117 | 0.3256 | 0.6689 | 0.0009 | 0.487 |
| 48 | 11.39 | 0.0960 | 0.2608 | 0.5276 | 0.0045 | 0.600 |
| 49 | 11.78 | 0.1130 | 0.3229 | 0.7111 | 0.0016 | 0.490 |
| 50 | 12.08 | 0.1072 | 0.2969 | 0.6145 | 0.0023 | 0.532 |
| 51 | 12.40 | 0.1167 | 0.3214 | 0.6758 | 0.0012 | 0.493 |
| 52 | 12.56 | 0.1028 | 0.2555 | 0.5114 | 0.0037 | 0.614 |
| 53 | 12.95 | 0.1304 | 0.3499 | 0.7451 | 0.0000 | 0.455 |
| 54 | 13.12 | 0.1320 | 0.3271 | 0.6565 | 0.0096 | 0.473 |
| 55 | 13.68 | 0.1193 | 0.2928 | 0.5873 | 0.0000 | 0.543 |
| 56 | 14.17 | 0.1175 | 0.2797 | 0.5640 | 0.0077 | 0.554 |
| 57 | 14.39 | 0.1078 | 0.2431 | 0.4849 | 0.0182 | 0.609 |
| 58 | 14.75 | 0.0905 | 0.2307 | 0.4768 | 0.0058 | 0.673 |
| 59 | 14.91 | 0.1292 | 0.3255 | 0.6591 | 0.0062 | 0.480 |
| 60 | 14.92 | 0.0933 | 0.2336 | 0.4777 | 0.0276 | 0.609 |
| 61 | 16.11 | 0.1882 | 0.4553 | 0.9158 | 0.0017 | 0.348 |
| 62 | 17.82 | 0.2667 | 0.5601 | 1.1199 | 0.0122 | 0.278 |
| 63 | 18.28 | 0.2002 | 0.5497 | 1.2351 | 0.0011 | 0.289 |
| 64 | 18.69 | 0.2587 | 0.5849 | 1.2066 | 0.0003 | 0.272 |
| 65 | 20.46 | 0.1777 | 0.4402 | 0.9140 | 0.0000 | 0.362 |
| 66 | 21.39 | 0.1864 | 0.4275 | 0.8633 | 0.0062 | 0.367 |
| 67 | 22.21 | 0.2116 | 0.3944 | 0.7432 | 0.0206 | 0.383 |
| 68 | 22.85 | 0.2494 | 0.4873 | 0.9282 | 0.0000 | 0.327 |
| 69 | 25.64 | 0.2636 | 0.4284 | 0.7633 | 0.0074 | 0.365 |
| 70 | 26.08 | 0.1939 | 0.3215 | 0.5739 | 0.0076 | 0.484 |
| 71 | 26.68 | 0.1360 | 0.2445 | 0.4463 | 0.0000 | 0.651 |
| 72 | 27.09 | 0.1391 | 0.2525 | 0.4588 | 0.0146 | 0.596 |
| 73 | 27.97 | 0.1322 | 0.2286 | 0.4101 | 0.0004 | 0.695 |
| 74 | 28.28 | 0.2892 | 0.4447 | 0.7633 | 0.0000 | 0.358 |
| 75 | 29.73 | 0.8173 | 1.0619 | 1.7062 | 0.0157 | 0.148 |
| 76 | 30.02 | 0.5107 | 0.6811 | 1.1035 | 0.0000 | 0.234 |
| 77 | 30.64 | 0.3759 | 0.5030 | 0.8140 | 0.0854 | 0.271 |
| 78 | 47.32 | 0.0001 | 0.0001 | 0.0001 | the rule fails | none |

Over the whole mesh at 300 K, with the branches numbered by frequency and the means weighted by heat capacity:

| Branch | Mean THz | Heat capacity (kJ/(m³ K)) | Mean speed (km/s) | Mean width (THz) | Particle conductivity (mW/(m K)) |
| --- | --- | --- | --- | --- | --- |
| 1 | 1.27 | 38.6 | 1.580 | 0.0391 | 607.7 |
| 2 | 1.49 | 38.6 | 1.385 | 0.0401 | 312.4 |
| 3 | 1.75 | 38.5 | 1.057 | 0.0542 | 160.6 |
| 4 | 2.00 | 38.6 | 0.829 | 0.0740 | 35.4 |
| 5 | 2.21 | 38.6 | 0.765 | 0.0951 | 24.2 |
| 6 | 2.40 | 38.5 | 0.639 | 0.0951 | 12.4 |
| 7 | 2.60 | 38.4 | 0.728 | 0.0885 | 17.5 |
| 8 | 2.78 | 38.3 | 0.658 | 0.1004 | 11.3 |
| 9 | 3.07 | 38.2 | 0.960 | 0.0972 | 34.8 |
| 10 | 3.32 | 38.1 | 0.773 | 0.1079 | 15.7 |
| 11 | 3.53 | 37.9 | 0.733 | 0.1198 | 11.9 |
| 12 | 3.70 | 37.8 | 0.568 | 0.1349 | 6.1 |
| 13 | 3.88 | 37.7 | 0.535 | 0.1317 | 6.6 |
| 14 | 4.06 | 37.6 | 0.597 | 0.1404 | 6.7 |
| 15 | 4.23 | 37.5 | 0.612 | 0.1567 | 6.0 |
| 16 | 4.42 | 37.4 | 0.481 | 0.1805 | 3.5 |
| 17 | 4.56 | 37.3 | 0.514 | 0.2075 | 3.8 |
| 18 | 4.72 | 37.2 | 0.575 | 0.1593 | 5.4 |
| 19 | 4.91 | 37.0 | 0.591 | 0.1437 | 5.9 |
| 20 | 5.10 | 36.9 | 0.508 | 0.1572 | 4.0 |
| 21 | 5.27 | 36.7 | 0.430 | 0.1621 | 2.8 |
| 22 | 5.45 | 36.6 | 0.511 | 0.1605 | 3.8 |
| 23 | 5.61 | 36.4 | 0.462 | 0.1590 | 3.4 |
| 24 | 5.84 | 36.2 | 0.458 | 0.1676 | 2.9 |
| 25 | 5.98 | 36.1 | 0.428 | 0.1610 | 2.6 |
| 26 | 6.14 | 36.0 | 0.493 | 0.1680 | 3.4 |
| 27 | 6.33 | 35.8 | 0.519 | 0.1848 | 3.7 |
| 28 | 6.53 | 35.6 | 0.627 | 0.2008 | 4.6 |
| 29 | 6.74 | 35.4 | 0.529 | 0.2036 | 3.3 |
| 30 | 6.94 | 35.2 | 0.510 | 0.2097 | 2.9 |
| 31 | 7.14 | 35.0 | 0.553 | 0.2331 | 2.9 |
| 32 | 7.50 | 34.6 | 0.662 | 0.2239 | 4.4 |
| 33 | 7.72 | 34.4 | 0.519 | 0.2286 | 2.6 |
| 34 | 7.95 | 34.1 | 0.519 | 0.2380 | 2.7 |
| 35 | 8.26 | 33.7 | 0.545 | 0.2417 | 2.8 |
| 36 | 8.51 | 33.5 | 0.469 | 0.2460 | 2.2 |
| 37 | 8.78 | 33.1 | 0.610 | 0.2441 | 3.2 |
| 38 | 9.07 | 32.8 | 0.470 | 0.2512 | 1.9 |
| 39 | 9.22 | 32.6 | 0.542 | 0.2360 | 3.0 |
| 40 | 9.42 | 32.3 | 0.438 | 0.2424 | 1.7 |
| 41 | 9.67 | 32.0 | 0.462 | 0.2562 | 1.8 |
| 42 | 9.84 | 31.8 | 0.490 | 0.2471 | 2.1 |
| 43 | 10.12 | 31.5 | 0.489 | 0.2487 | 1.9 |
| 44 | 10.33 | 31.2 | 0.310 | 0.2449 | 0.8 |
| 45 | 10.62 | 30.8 | 0.296 | 0.2536 | 0.7 |
| 46 | 10.83 | 30.5 | 0.392 | 0.2465 | 1.3 |
| 47 | 11.07 | 30.2 | 0.613 | 0.2649 | 3.0 |
| 48 | 11.44 | 29.7 | 0.389 | 0.2785 | 1.1 |
| 49 | 11.81 | 29.2 | 0.563 | 0.2868 | 2.1 |
| 50 | 12.06 | 28.8 | 0.532 | 0.3048 | 1.7 |
| 51 | 12.51 | 28.2 | 0.481 | 0.2848 | 1.4 |
| 52 | 12.82 | 27.8 | 0.391 | 0.2826 | 1.1 |
| 53 | 13.12 | 27.3 | 0.372 | 0.3294 | 0.7 |
| 54 | 13.28 | 27.1 | 0.278 | 0.3529 | 0.5 |
| 55 | 13.85 | 26.3 | 0.365 | 0.2633 | 0.9 |
| 56 | 14.21 | 25.8 | 0.292 | 0.2943 | 0.5 |
| 57 | 14.43 | 25.5 | 0.382 | 0.2743 | 0.9 |
| 58 | 14.82 | 24.9 | 0.347 | 0.2526 | 0.7 |
| 59 | 14.95 | 24.7 | 0.274 | 0.2545 | 0.4 |
| 60 | 15.28 | 24.2 | 0.373 | 0.3538 | 1.0 |
| 61 | 16.93 | 21.8 | 2.832 | 0.5850 | 20.7 |
| 62 | 17.86 | 20.6 | 0.712 | 0.5788 | 1.5 |
| 63 | 18.46 | 19.7 | 0.756 | 0.5039 | 1.6 |
| 64 | 19.77 | 18.0 | 1.709 | 0.5345 | 6.6 |
| 65 | 21.21 | 16.1 | 1.302 | 0.4511 | 3.8 |
| 66 | 22.10 | 15.1 | 0.900 | 0.4322 | 2.4 |
| 67 | 22.52 | 14.6 | 0.765 | 0.5233 | 1.3 |
| 68 | 24.65 | 12.2 | 2.011 | 0.4944 | 10.7 |
| 69 | 25.51 | 11.3 | 1.289 | 0.4155 | 3.2 |
| 70 | 26.29 | 10.6 | 0.839 | 0.3169 | 2.1 |
| 71 | 26.97 | 10.0 | 0.564 | 0.2876 | 1.4 |
| 72 | 27.41 | 9.6 | 0.954 | 0.2340 | 3.4 |
| 73 | 28.08 | 9.0 | 0.475 | 0.4243 | 0.4 |
| 74 | 28.91 | 8.3 | 1.329 | 0.5451 | 2.1 |
| 75 | 29.61 | 7.8 | 0.696 | 0.6623 | 0.4 |
| 76 | 30.14 | 7.4 | 0.531 | 0.8219 | 0.2 |
| 77 | 30.73 | 7.0 | 0.660 | 0.6005 | 0.5 |
| 78 | 47.32 | 1.2 | 0.052 | the rule fails | 0.0 |

The heat capacity comes to 2.24 MJ/(m³ K), and the last column to 1.44 W/(m K). The mean mode moves at 0.64 km/s and has a width of 0.22 THz, against a mean spacing between branches of 47.34/78 = 0.61 THz. Weighted by the particle conductivity, the median speed is 3.25 km/s, the median lifetime 9.0 ps and the median mean free path 31 nm.

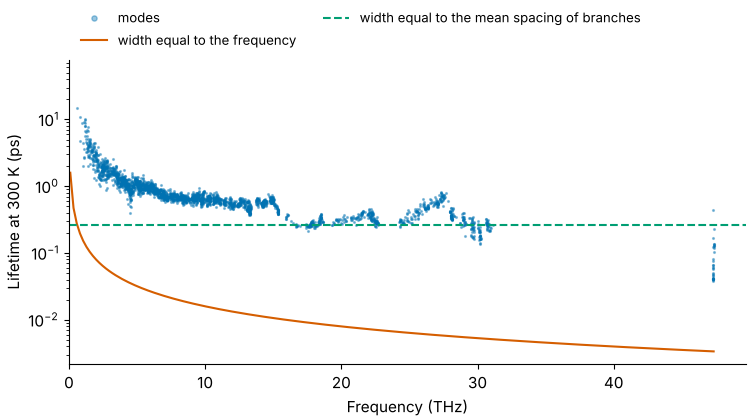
The lifetimes at 300 K of 2,500 modes of S1, picked at random from the mesh's distinct wave vectors. Modes below the dashed line overlap their neighbours, as do some above it where branches crowd. Below the solid line a mode would hardly oscillate, and none of those drawn lies there. The short lifetimes in flat branches from 47.3 THz up are probably artefacts of the rule for isotopes, which fails there.

### The conductivity

Conductivities are in W/(m K). x, y and z are the Cartesian axes in which the conventional cell's unit vectors are a = (1.000, 0.000, 0.000), b = (0.443, 0.897, 0.000), c = (0.021, 0.290, 0.957).

| T (K) | xx | yy | zz | yz | xz | xy | Mean as particles | Mean between branches | Mean in total | Width ÷ frequency, capped at 100%, mean by heat capacity |
| --- | --- | --- | --- | --- | --- | --- | --- | --- | --- | --- |
| 50 | 15.391 | 12.219 | 14.255 | 2.966 | −0.247 | −1.812 | 13.929 | 0.026 | 13.955 | 0.4% |
| 100 | 5.438 | 4.653 | 4.937 | 0.828 | −0.122 | −0.672 | 4.889 | 0.120 | 5.010 | 0.9% |
| 150 | 3.449 | 3.053 | 3.104 | 0.438 | −0.078 | −0.410 | 2.979 | 0.223 | 3.202 | 1.4% |
| 200 | 2.657 | 2.415 | 2.379 | 0.282 | −0.059 | −0.302 | 2.171 | 0.312 | 2.484 | 1.9% |
| 300 | 1.998 | 1.887 | 1.790 | 0.144 | −0.044 | −0.202 | 1.440 | 0.452 | 1.892 | 2.9% |
| 400 | 1.716 | 1.661 | 1.550 | 0.081 | −0.038 | −0.152 | 1.090 | 0.552 | 1.642 | 3.8% |
| 500 | 1.560 | 1.535 | 1.424 | 0.045 | −0.036 | −0.120 | 0.880 | 0.626 | 1.506 | 4.7% |
| 600 | 1.461 | 1.455 | 1.348 | 0.021 | −0.034 | −0.099 | 0.739 | 0.683 | 1.421 | 5.6% |
| 750 | 1.368 | 1.378 | 1.280 | −0.002 | −0.034 | −0.077 | 0.595 | 0.747 | 1.342 | 6.9% |
| 900 | 1.311 | 1.330 | 1.240 | −0.018 | −0.033 | −0.063 | 0.498 | 0.795 | 1.293 | 8.2% |

At 300 K the principal values are 1.66, 1.83 and 2.19, and the terms between branches give 24% of the mean. From 300 to 600 K the mean goes as T to the power −0.41, where particles with a classical heat capacity would give −1. The value at 50 K hangs on few modes, and is the least sure.

With the heat capacity C, the mean conductivity gives the diffusivity κ/C, which sets how fast a change of temperature spreads, and the effusivity √(κC), which sets how much heat a surface takes up.

| T (K) | κ (W/(m K)) | C (MJ/(m³ K)) | Diffusivity (mm²/s) | Effusivity (W √s/(m² K)) |
| --- | --- | --- | --- | --- |
| 100 | 5.01 | 1.03 | 4.85 | 2270 |
| 300 | 1.89 | 2.24 | 0.844 | 2060 |
| 600 | 1.42 | 2.75 | 0.518 | 1980 |

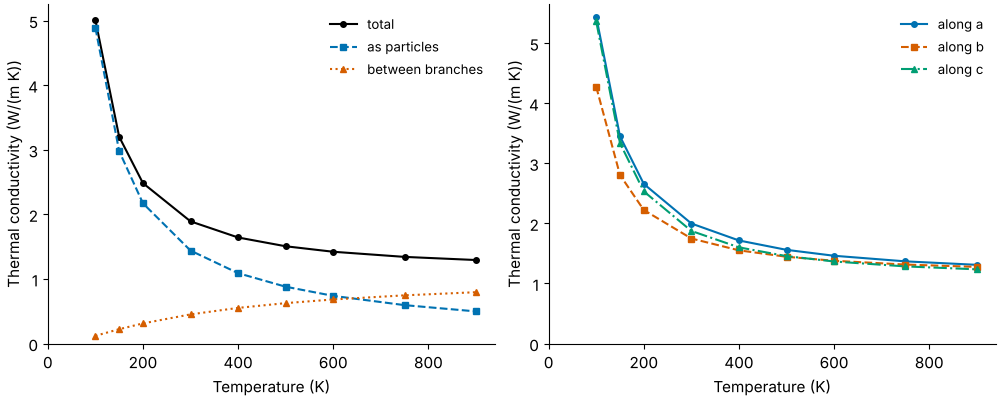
The lattice's thermal conductivity of S1, from the first run (on a mesh, with Lorentzian lines), as the mean over directions with its two parts (left), and in total along the conventional cell's axes (right).

### Which phonons carry it

| Frequency (THz) | Particle conductivity at 300 K (mW/(m K)) |
| --- | --- |
| 0.00 to 2.37 | 1145.2 |
| 2.37 to 4.73 | 133.7 |
| 4.73 to 7.10 | 47.1 |
| 7.10 to 9.47 | 26.2 |
| 9.47 to 11.84 | 14.6 |
| 11.84 to 14.20 | 7.3 |
| 14.20 to 16.57 | 7.6 |
| 16.57 to 18.94 | 19.6 |
| 18.94 to 21.31 | 9.4 |
| 21.31 to 23.67 | 7.4 |
| 23.67 to 26.04 | 11.2 |
| 26.04 to 28.41 | 7.3 |
| 28.41 to 30.77 | 2.7 |
| 30.77 to 33.14 | 0.3 |
| 33.14 to 35.51 | 0.0 |
| 35.51 to 37.88 | 0.0 |
| 37.88 to 40.24 | 0.0 |
| 40.24 to 42.61 | 0.0 |
| 42.61 to 44.98 | 0.0 |
| 44.98 to 47.35 | 0.0 |

| Mean free path up to (nm) | Share of the particle conductivity |
| --- | --- |
| 0.24 | 0.7% |
| 0.48 | 3.8% |
| 0.96 | 10.4% |
| 1.9 | 17.1% |
| 3.9 | 23.3% |
| 7.7 | 29.7% |
| 15 | 39.0% |
| 31 | 49.7% |
| 62 | 66.5% |
| 124 | 80.3% |

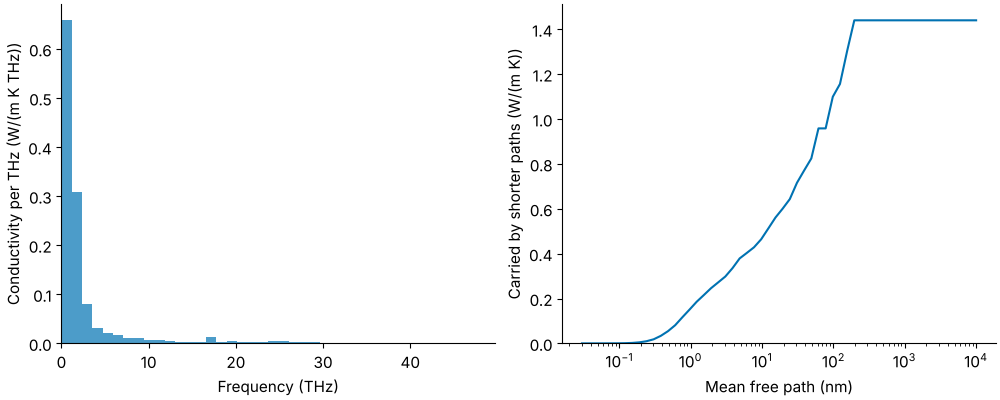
Which phonons of S1 carry the particle part of the conductivity at 300 K, by frequency (left) and accumulated over mean free path (right). Half of it comes from under 1.1 THz, and half from paths shorter than 31 nm.

Walls a distance L apart add a rate of about v/L to each mode. This is the mean conductivity with them, taking the terms between branches as unchanged, beside that of an isotopically pure crystal.

| T (K) | Large crystal | L = 10 nm | L = 30 nm | L = 100 nm | L = 1,000 nm | No isotopes |
| --- | --- | --- | --- | --- | --- | --- |
| 100 | 5.01 | 0.932 | 1.51 | 2.38 | 4.19 | 5.02 |
| 300 | 1.89 | 1.00 | 1.23 | 1.50 | 1.82 | 1.90 |
| 600 | 1.42 | 1.06 | 1.18 | 1.30 | 1.40 | 1.46 |

### Convergence

At 300 K, as means over directions in W/(m K):

| Run | Wave vectors | Range of the constants (Å) | As particles | Between branches | Total |
| --- | --- | --- | --- | --- | --- |
| Main | 210 | 5.33 | 1.440 | 0.452 | 1.892 |
| Coarser mesh | 100 | 5.33 | 1.129 | 0.444 | 1.573 |
| Coarser mesh and shorter range | 100 | 4.37 | 1.243 | 0.435 | 1.678 |

The bar below also uses the test against r²SCAN+rVV10 that was made for the thermal expansion, in which the potential's harmonic forces were 0.97 times DFT's, and its anharmonic ones 0.97 times.

The runs' differences give an error bar on the mean at 300 K. Where the finer mesh gives more, what a mesh misses is taken to go as its spacing. The particle part goes as the harmonic constants to the power 3.5, over the square of the cubic ones, and the coherence roughly as the root of the harmonic ones. Scaling each set to match DFT's forces gives the last two rows.

| Source | Arithmetic | Change (W/(m K)) |
| --- | --- | --- |
| Mesh, carried on to an endless one | (1.892 − 1.573)/(∛(210/100) − 1) | 1.137 |
| Range of the constants | 1.678 − 1.573 | 0.105 |
| The potential against DFT, in the particle part | 1.440 × (0.97²/0.97^3.5 − 1) | 0.067 |
| The potential against DFT, in the coherence | 0.452 × (1/√0.97 − 1) | 0.007 |

The root of the sum of their squares is 1.144 W/(m K).

A finite mesh misses the longest sound waves, and relaxation times treat collisions that keep the crystal momentum as if they resisted the flow. Both tend to make the value too low, and leaving out four-phonon scattering and defects makes it too high.

## The polymorph's values

At 300 K the mean is 1.9 ± 1.1 W/(m K). That bar is the mean's alone, and covers the mesh and the range of the third-order constants, and the potential's difference from DFT. It doesn't cover the harmonic supercell's size, four-phonon scattering, the shift of frequencies with temperature or defects, which may matter more.

At 300 K S1 conducts 2.00, 1.75 and 1.87 W/(m K) along its conventional axes a, b and c. Half of its particle part comes from mean free paths under 31 nm, and grains of 30 nm would bring the mean down to 1.23 W/(m K).

In S1 a coarser mesh changes the value at 300 K by −17%, so it isn't converged to better than that. With the force constants interpolated between the supercell's own wave vectors, S1 has imaginary modes down to 0.67i THz, which are left out of any sum that meets them. At q = (−1/14, −1/14, 1/14) in the conventional cell's reciprocal axes, interpolation gives 0.67i THz, and a supercell that holds that wave vector gives 0.44 THz. So that mode is an artefact of the interpolation. False softness tends to overstate the atoms' thermal motion, and makes other values that hang on the lowest modes less sure. The potential has no spins, so magnetic order, its heat capacity and its coupling to the lattice are left out. In S1 45% of the rms force at 300 K isn't harmonic, so its values at that temperature and above are rough. No separate long-range electric term is added to the phonons, so the splitting of longitudinal from transverse optical modes is missing at Γ and rough near it. The values are for a perfect crystal, and assume that the phase survives at each temperature.




Further known sources of error: the mesh of k-points or wave vectors.